# Local structure and the atoms' vibrations: Ba4SnW3O14, polymorph S1

The nominal charges in Ba4SnW3O14 are Ba +2, Sn +2, W +6 and O -2.

The phonons here are calculated in the learned interatomic potential that was used for the structure search.

Total scattering and X-ray absorption fine structure see distances between atoms, blurred by vibration. Neighbours tend to move together, so the blur is less than their separate motions would give. For two atoms joined by the unit vector d, the mean square relative displacement is σ² = d·U₁·d + d·U₂·d − 2⟨(d·u₁)(d·u₂)⟩, where U is an atom's own mean square displacement and the last term is summed over all the phonons with their phases.

## Polymorph S1

The phonons are the learned potential's, from a supercell of 2728 atoms and a mesh of 8×10×10 wave vectors. Distances are those of its static structure, with no thermal expansion.

### Near contacts

Each row is a set of contacts that symmetry makes equal, in the first shell of its two elements. Two elements are listed if their shortest distance is within 1.25 times the larger of their nearest-neighbour distances. A shell ends at the widest gap in their distances that begins within 1.35 times the shortest. σ² is in Å². The last column is the share of the two atoms' separate motion at 300 K that their moving together removes.

| Pair | Length (Å) | In the primitive cell | σ² at 20 K | σ² at 100 K | σ² at 200 K | σ² at 300 K | σ² at 450 K | σ² at 600 K | Correlation |
| --- | --- | --- | --- | --- | --- | --- | --- | --- | --- |
| Sn–O | 2.090 | 2 | 0.0026 | 0.0028 | 0.0033 | 0.0041 | 0.0054 | 0.0069 | 66% |
| Sn–O | 2.098 | 1 | 0.0027 | 0.0031 | 0.0040 | 0.0051 | 0.0069 | 0.0089 | 63% |
| Sn–O | 2.687 | 1 | 0.0041 | 0.0064 | 0.0105 | 0.0148 | 0.0216 | 0.0284 | 8% |
| Ba–O | 2.599 | 2 | 0.0036 | 0.0040 | 0.0052 | 0.0069 | 0.0096 | 0.0125 | 58% |
| Ba–O | 2.704 | 2 | 0.0043 | 0.0050 | 0.0070 | 0.0094 | 0.0134 | 0.0175 | 49% |
| Ba–O | 2.705 | 1 | 0.0044 | 0.0050 | 0.0069 | 0.0094 | 0.0133 | 0.0174 | 51% |
| Ba–O | 2.728 | 2 | 0.0044 | 0.0054 | 0.0080 | 0.0110 | 0.0157 | 0.0206 | 39% |
| Ba–O | 2.729 | 2 | 0.0043 | 0.0052 | 0.0074 | 0.0100 | 0.0143 | 0.0187 | 46% |
| Ba–O | 2.748 | 2 | 0.0046 | 0.0057 | 0.0083 | 0.0114 | 0.0164 | 0.0216 | 37% |
| Ba–O | 2.772 | 2 | 0.0046 | 0.0056 | 0.0081 | 0.0112 | 0.0160 | 0.0210 | 41% |
| Ba–O | 2.778 | 2 | 0.0046 | 0.0054 | 0.0077 | 0.0105 | 0.0151 | 0.0197 | 42% |
| Ba–O | 2.801 | 2 | 0.0053 | 0.0067 | 0.0103 | 0.0144 | 0.0208 | 0.0274 | 36% |
| Ba–O | 2.858 | 2 | 0.0057 | 0.0076 | 0.0120 | 0.0169 | 0.0246 | 0.0324 | 35% |
| Ba–O | 2.882 | 2 | 0.0062 | 0.0096 | 0.0161 | 0.0231 | 0.0339 | 0.0448 | 15% |
| Ba–O | 2.887 | 1 | 0.0052 | 0.0068 | 0.0104 | 0.0146 | 0.0211 | 0.0278 | 28% |
| Ba–O | 2.888 | 2 | 0.0058 | 0.0075 | 0.0116 | 0.0164 | 0.0238 | 0.0314 | 31% |
| Ba–O | 2.893 | 2 | 0.0055 | 0.0072 | 0.0113 | 0.0158 | 0.0230 | 0.0303 | 26% |
| Ba–O | 2.909 | 2 | 0.0058 | 0.0079 | 0.0125 | 0.0176 | 0.0257 | 0.0339 | 19% |
| Ba–O | 2.971 | 2 | 0.0068 | 0.0099 | 0.0165 | 0.0236 | 0.0346 | 0.0458 | 13% |
| Ba–O | 2.977 | 2 | 0.0055 | 0.0074 | 0.0116 | 0.0164 | 0.0239 | 0.0315 | 27% |
| Ba–O | 3.027 | 2 | 0.0064 | 0.0095 | 0.0158 | 0.0226 | 0.0331 | 0.0438 | 9% |
| Ba–O | 3.072 | 2 | 0.0072 | 0.0111 | 0.0188 | 0.0271 | 0.0399 | 0.0529 | 1% |
| Ba–O | 3.126 | 2 | 0.0055 | 0.0078 | 0.0124 | 0.0176 | 0.0256 | 0.0338 | 13% |
| Ba–O | 3.134 | 2 | 0.0065 | 0.0098 | 0.0163 | 0.0234 | 0.0344 | 0.0455 | 5% |
| Ba–O | 3.148 | 2 | 0.0072 | 0.0114 | 0.0194 | 0.0281 | 0.0414 | 0.0548 | −6% |
| Ba–O | 3.248 | 2 | 0.0062 | 0.0094 | 0.0156 | 0.0223 | 0.0327 | 0.0433 | 3% |
| W–O | 1.802 | 2 | 0.0015 | 0.0015 | 0.0015 | 0.0016 | 0.0019 | 0.0022 | 85% |
| W–O | 1.805 | 2 | 0.0015 | 0.0015 | 0.0016 | 0.0017 | 0.0019 | 0.0023 | 89% |
| W–O | 1.806 | 2 | 0.0015 | 0.0015 | 0.0015 | 0.0016 | 0.0019 | 0.0022 | 83% |
| W–O | 1.820 | 2 | 0.0016 | 0.0016 | 0.0016 | 0.0018 | 0.0021 | 0.0024 | 85% |
| W–O | 1.841 | 1 | 0.0017 | 0.0017 | 0.0018 | 0.0020 | 0.0023 | 0.0028 | 83% |
| W–O | 1.925 | 2 | 0.0019 | 0.0020 | 0.0023 | 0.0027 | 0.0034 | 0.0043 | 71% |
| W–O | 1.968 | 1 | 0.0021 | 0.0022 | 0.0025 | 0.0029 | 0.0038 | 0.0047 | 72% |
| W–O | 2.040 | 2 | 0.0025 | 0.0027 | 0.0032 | 0.0040 | 0.0053 | 0.0067 | 68% |
| W–O | 2.089 | 2 | 0.0023 | 0.0027 | 0.0036 | 0.0046 | 0.0062 | 0.0080 | 55% |

Where a shell is narrow, a measurement sees its thermal σ² and the static variance of its lengths added together. By kind, and split at any gap of over 0.2 Å, these are:

| Pair | Contacts in the primitive cell | Mean length (Å) | Static variance (Å²) | Thermal σ² at 20 K (Å²) | At 300 K | Range of lengths (Å) | Range of σ² at 300 K |
| --- | --- | --- | --- | --- | --- | --- | --- |
| Sn–O from 2.09 Å | 3 | 2.093 | 0.0000 | 0.0026 | 0.0044 | 2.090 to 2.098 | 0.0041 to 0.0051 |
| Sn–O from 2.69 Å | 1 | 2.687 | 0.0000 | 0.0041 | 0.0148 | 2.687 to 2.687 | 0.0148 to 0.0148 |
| Ba–O | 44 | 2.899 | 0.0281 | 0.0055 | 0.0167 | 2.599 to 3.248 | 0.0069 to 0.0281 |
| W–O | 16 | 1.899 | 0.0117 | 0.0018 | 0.0025 | 1.802 to 2.089 | 0.0016 to 0.0046 |

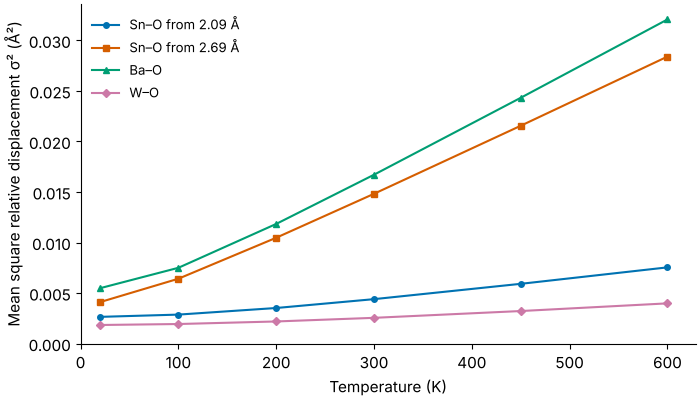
The mean σ² of each kind of near contact in S1. A stiff bond has a small value that rises slowly.

### Pair distribution

Every pair within 13.5 Å adds a Gaussian of variance σ² at its distance. With ρᵢⱼ(r) the pairs of two elements per Å and per atom, each counted from both of its atoms, ρ the atoms per Å³ and w an element's weight, G(r) = Σ wᵢ·wⱼ·ρᵢⱼ(r)/(⟨w⟩²·r) − 4πr·ρ. Here ρ = 1/15.122. For X-rays w is taken as the atomic number, and for neutrons it is the natural element's scattering length in pymatgen's table. At 300 K, in 1/Å²:

| r (Å) | X-rays | neutrons |
| --- | --- | --- |
| 1.20 | −1.00 | −1.00 |
| 1.30 | −1.08 | −1.08 |
| 1.40 | −1.16 | −1.16 |
| 1.50 | −1.25 | −1.25 |
| 1.60 | −1.33 | −1.33 |
| 1.70 | −1.31 | −1.29 |
| 1.80 | 1.73 | 2.30 |
| 1.90 | −0.50 | −0.31 |
| 2.00 | −0.55 | −0.18 |
| 2.10 | −0.66 | −0.04 |
| 2.20 | −1.59 | −1.44 |
| 2.30 | −1.82 | −1.80 |
| 2.40 | −1.79 | −1.69 |
| 2.50 | −1.63 | −0.88 |
| 2.60 | −1.12 | 1.54 |
| 2.70 | −0.47 | 4.18 |
| 2.80 | −0.35 | 4.63 |
| 2.90 | −0.83 | 2.45 |
| 3.00 | −1.34 | 0.44 |
| 3.10 | −1.75 | −0.68 |
| 3.20 | −2.09 | −1.27 |
| 3.30 | −2.15 | −1.51 |
| 3.40 | −0.42 | −1.32 |
| 3.50 | 4.12 | −0.61 |
| 3.60 | 7.16 | 0.01 |
| 3.70 | 5.35 | −0.14 |
| 3.80 | 0.98 | −0.88 |
| 3.90 | −0.53 | −1.14 |
| 4.00 | 2.47 | −0.74 |
| 4.10 | 1.43 | −0.63 |
| 4.20 | 0.33 | −0.57 |
| 4.30 | 0.06 | −0.39 |
| 4.40 | −0.37 | −0.08 |
| 4.50 | −0.38 | 0.34 |
| 4.60 | −0.50 | 0.35 |
| 4.70 | −0.82 | 0.08 |
| 4.80 | −0.92 | 0.16 |
| 4.90 | −0.86 | 0.71 |
| 5.00 | −0.77 | 1.29 |
| 5.10 | −0.33 | 1.60 |
| 5.20 | 0.15 | 1.40 |
| 5.30 | −0.55 | 0.55 |
| 5.40 | −1.60 | 0.07 |
| 5.50 | −0.58 | 0.28 |
| 5.60 | 0.22 | 0.19 |
| 5.70 | −0.20 | −0.16 |
| 5.80 | −0.19 | −0.20 |
| 5.90 | −0.65 | −0.47 |
| 6.00 | −0.56 | −0.77 |
| 6.10 | −0.97 | −0.92 |
| 6.20 | −1.62 | −0.87 |
| 6.30 | −2.27 | −0.94 |
| 6.40 | −3.00 | −1.25 |
| 6.50 | −3.11 | −1.55 |
| 6.60 | −1.96 | −1.49 |
| 6.70 | 0.19 | −0.93 |
| 6.80 | 1.98 | −0.44 |
| 6.90 | 3.54 | 0.03 |
| 7.00 | 5.39 | 1.00 |
| 7.10 | 8.09 | 2.41 |
| 7.20 | 6.44 | 2.70 |
| 7.30 | 1.14 | 1.79 |
| 7.40 | −1.44 | 1.29 |
| 7.50 | −1.98 | 1.38 |
| 7.60 | −1.73 | 1.29 |
| 7.70 | −1.08 | 0.72 |
| 7.80 | −0.83 | −0.28 |
| 7.90 | −1.67 | −1.44 |
| 8.00 | −2.33 | −2.03 |

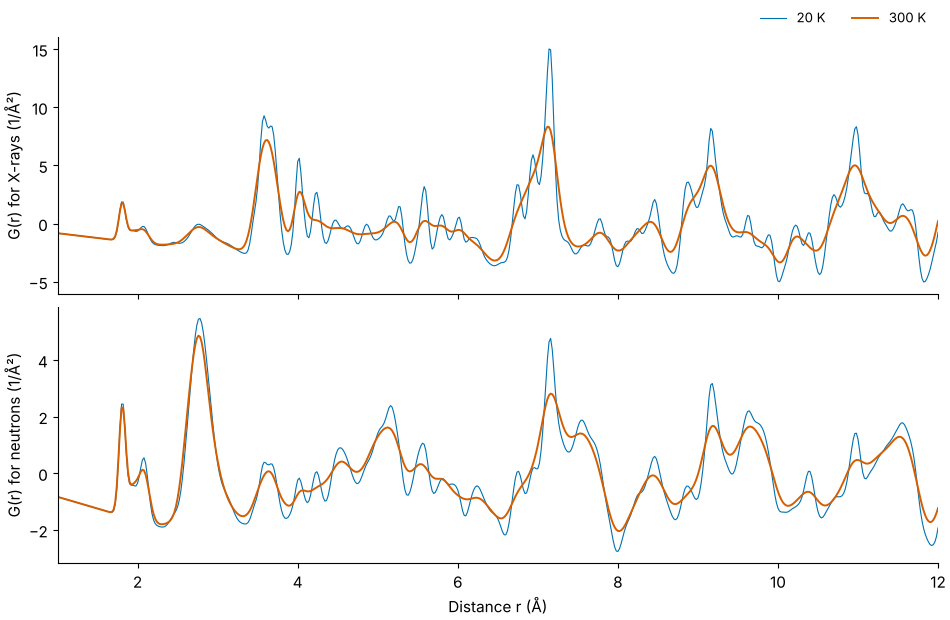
The reduced pair distribution function of S1 at 20 and 300 K, weighted for X-rays and for neutrons. The peaks' widths come from harmonic vibration alone, with no instrument's blur.

### Kinetic energies and isotopes

An atom's kinetic energy K is half of its share of every mode's energy, and its mean force constant is its mass times its mean square angular frequency. K exceeds the classical 3kT/2 by an amount that, when hot, goes as the force constant over the mass, so among one element's sites the stiffest draws the heavy isotopes most. Modes too soft to count elsewhere are given their classical energy here. For a nominal isotope one unit heavier than the element's mean mass m, whether or not it has one, ln β = (K/kT − 3/2)/(m + 1), to first order in the mass. For the first site below at 300 K that is (55.688/25.852 − 1.5)/(16.00 + 1) = 38.48×10⁻³. Between two phases at equilibrium the difference of their 1000 ln β is the vibrational part of the fractionation, per thousand. In the heaviest elements the nucleus's size matters more.

| Element | Atoms | Nearest neighbour (Å) | K at 20 K (meV) | K at 300 K | K at 600 K | Force constant (N/m) | 1000 ln β at 300 K | At 600 K |
| --- | --- | --- | --- | --- | --- | --- | --- | --- |
| O | 2 | 1.806 | 41.717 | 55.688 | 87.066 | 253 | 38.48 | 10.82 |
| O | 2 | 1.925 | 39.799 | 54.090 | 86.054 | 225 | 34.84 | 9.67 |
| O | 2 | 1.805 | 42.118 | 55.625 | 86.990 | 251 | 38.34 | 10.73 |
| O | 2 | 1.820 | 41.488 | 55.033 | 86.594 | 239 | 36.99 | 10.28 |
| O | 2 | 2.040 | 33.803 | 49.820 | 83.498 | 155 | 25.13 | 6.76 |
| O | 1 | 1.968 | 36.719 | 51.705 | 84.595 | 185 | 29.42 | 8.01 |
| O | 1 | 1.841 | 38.572 | 53.130 | 85.470 | 209 | 32.66 | 9.00 |
| O | 2 | 1.802 | 43.830 | 56.423 | 87.427 | 262 | 40.15 | 11.23 |
| Sn | 1 | 2.090 | 14.253 | 40.950 | 78.673 | 213 | 0.70 | 0.18 |
| Ba | 1 | 2.748 | 9.608 | 39.708 | 78.027 | 103 | 0.26 | 0.07 |
| Ba | 1 | 2.599 | 10.123 | 39.852 | 78.101 | 119 | 0.30 | 0.08 |
| Ba | 2 | 2.704 | 9.166 | 39.631 | 77.988 | 95 | 0.24 | 0.06 |
| W | 1 | 1.802 | 18.630 | 43.478 | 80.101 | 766 | 0.98 | 0.27 |
| W | 2 | 1.805 | 18.247 | 43.537 | 80.146 | 781 | 1.00 | 0.27 |

## Limits

The motion is harmonic, so the peaks are symmetric. These values have no error bar of their own. No separate long-range electric term is added to the phonons, so the splitting of longitudinal from transverse optical modes is missing at Γ and rough near it.
